# Inelastic neutron scattering: Mg3Ga2B4O12, polymorph F2

The nominal charges in Mg3Ga2B4O12 are Mg +2, Ga +3, B +3 and O -2.

The phonons here are calculated in the learned interatomic potential that was used for the structure search.

A neutron that creates a phonon loses that phonon's energy, so the scattering at each momentum transfer Q maps the spectrum. For one mode of angular frequency ω and eigenvector e, the strength is |Σ b·exp(−Q·U·Q/2)·(Q·e)/√m|²·(n + 1)·ħ/(2ω). Σ runs over the primitive cell's N atoms, b is the natural element's coherent scattering length in pymatgen's table, U the atom's mean square displacement, m its mass and n the mode's occupation. The dynamical matrix is taken at Q with the atoms' positions in its phases, so e already holds the phase factor through which the atoms interfere. S(Q, E) is the sum of the strengths in an energy bin, averaged over the directions of Q, and divided by N and by the bin's width. Modes under 0.1 THz are left out.

Polymorph F2's values are those of ordering F2-1 (P1, 63 atoms) alone. It stands for 100% of the weight at 300 K, which is its own and that of any other orderings that weren't calculated and are assigned to it. It is periodic, so disorder among the sites isn't included.

## Polymorph F2

The phonons are the learned potential's, from a supercell of 3717 atoms. In each of 40 shells of Q, 0.25 1/Å thick, 100 vectors were drawn at random. The table gives S(Q, E) in thousandths of fm² per meV and atom, averaged over ranges of Q in 1/Å. Empty rows are skipped. Below the optical modes the scattering comes from few of the vectors, and is the least sure. Warming fills the low modes, but its thermal factor also weakens every one-phonon line, so the warm spectrum can lie under the cold one at high energies.

| Energy (meV) | 20 K, Q 0 to 2 | 20 K, Q 2 to 4 | 20 K, Q 4 to 6 | 20 K, Q 6 to 8 | 20 K, Q 8 to 10 | 300 K, Q 2 to 10 |
| --- | --- | --- | --- | --- | --- | --- |
| 0.0 to 2.6 | 0.0 | 0.0 | 6.7 | 0.7 | 48.9 | 129.4 |
| 2.6 to 5.2 | 0.0 | 0.9 | 1.1 | 2.5 | 10.0 | 21.8 |
| 5.2 to 7.8 | 0.1 | 2.4 | 3.1 | 6.5 | 18.2 | 29.7 |
| 7.8 to 10.4 | 0.1 | 2.3 | 6.9 | 9.8 | 18.9 | 27.9 |
| 10.4 to 13.0 | 0.2 | 3.6 | 10.5 | 16.3 | 27.0 | 35.0 |
| 13.0 to 15.6 | 0.3 | 4.6 | 12.6 | 21.7 | 42.2 | 41.9 |
| 15.6 to 18.2 | 0.3 | 6.3 | 17.6 | 35.6 | 50.5 | 50.7 |
| 18.2 to 20.8 | 0.5 | 10.2 | 27.3 | 54.7 | 77.0 | 70.6 |
| 20.8 to 23.4 | 0.6 | 10.6 | 30.6 | 63.0 | 81.8 | 71.9 |
| 23.4 to 26.0 | 0.8 | 10.2 | 27.7 | 58.2 | 78.9 | 62.8 |
| 26.0 to 28.6 | 0.8 | 10.1 | 26.6 | 52.7 | 73.1 | 55.2 |
| 28.6 to 31.2 | 1.0 | 14.1 | 38.2 | 72.5 | 107.7 | 74.8 |
| 31.2 to 33.8 | 1.5 | 14.9 | 41.0 | 78.0 | 111.2 | 75.7 |
| 33.8 to 36.4 | 1.4 | 13.1 | 39.2 | 69.5 | 102.3 | 66.8 |
| 36.4 to 39.0 | 1.4 | 11.7 | 35.4 | 60.4 | 89.6 | 56.9 |
| 39.0 to 41.6 | 1.9 | 13.4 | 37.6 | 65.8 | 98.5 | 60.4 |
| 41.6 to 44.2 | 3.0 | 15.2 | 39.6 | 70.8 | 107.2 | 63.8 |
| 44.2 to 46.9 | 2.1 | 10.3 | 30.0 | 50.6 | 71.0 | 43.6 |
| 46.9 to 49.5 | 1.4 | 9.4 | 25.0 | 44.0 | 67.7 | 38.5 |
| 49.5 to 52.1 | 1.5 | 8.9 | 27.2 | 43.9 | 73.5 | 39.8 |
| 52.1 to 54.7 | 1.7 | 8.6 | 26.6 | 41.8 | 70.3 | 37.7 |
| 54.7 to 57.3 | 2.0 | 8.7 | 26.7 | 42.1 | 70.2 | 37.4 |
| 57.3 to 59.9 | 1.7 | 7.4 | 22.4 | 34.7 | 57.6 | 30.6 |
| 59.9 to 62.5 | 0.9 | 3.4 | 10.8 | 16.6 | 28.1 | 14.6 |
| 62.5 to 65.1 | 0.8 | 2.8 | 9.1 | 12.6 | 24.3 | 11.9 |
| 65.1 to 67.7 | 0.2 | 0.5 | 2.5 | 2.7 | 4.8 | 2.6 |
| 75.5 to 78.1 | 0.0 | 0.4 | 1.3 | 2.1 | 4.0 | 1.9 |
| 78.1 to 80.7 | 0.4 | 3.3 | 10.8 | 19.2 | 28.7 | 14.6 |
| 80.7 to 83.3 | 0.9 | 5.0 | 20.0 | 30.7 | 49.2 | 24.7 |
| 83.3 to 85.9 | 1.7 | 6.1 | 26.2 | 38.6 | 64.3 | 31.7 |
| 85.9 to 88.5 | 0.8 | 2.8 | 10.8 | 15.6 | 25.4 | 12.8 |
| 88.5 to 91.1 | 0.1 | 2.3 | 6.4 | 11.7 | 18.5 | 9.1 |
| 91.1 to 93.7 | 0.1 | 2.2 | 6.1 | 12.9 | 17.9 | 9.1 |
| 93.7 to 96.3 | 0.1 | 3.1 | 9.9 | 16.9 | 27.4 | 13.3 |
| 96.3 to 98.9 | 0.0 | 0.4 | 1.5 | 1.6 | 3.1 | 1.5 |
| 98.9 to 101.5 | 0.1 | 1.9 | 5.7 | 11.2 | 17.3 | 8.3 |
| 101.5 to 104.1 | 0.0 | 0.6 | 2.1 | 2.3 | 4.8 | 2.2 |
| 104.1 to 106.7 | 0.0 | 0.0 | 0.0 | 0.0 | 0.0 | 0.0 |
| 114.5 to 117.1 | 1.1 | 3.3 | 10.6 | 19.8 | 28.5 | 14.3 |
| 117.1 to 119.7 | 1.1 | 3.0 | 9.7 | 18.5 | 25.9 | 13.1 |
| 119.7 to 122.3 | 0.2 | 0.6 | 1.8 | 3.4 | 4.8 | 2.4 |
| 145.8 to 148.4 | 0.1 | 1.3 | 1.7 | 4.2 | 6.1 | 3.1 |
| 148.4 to 151.0 | 0.2 | 2.4 | 3.2 | 8.2 | 12.2 | 6.0 |
| 151.0 to 153.6 | 0.2 | 2.4 | 3.1 | 8.2 | 11.7 | 5.9 |
| 153.6 to 156.2 | 0.2 | 2.1 | 2.8 | 6.6 | 10.1 | 5.0 |
| 156.2 to 158.8 | 0.2 | 2.6 | 3.0 | 8.5 | 12.5 | 6.1 |
| 158.8 to 161.4 | 0.2 | 2.3 | 2.8 | 7.4 | 11.0 | 5.4 |
| 161.4 to 164.0 | 0.1 | 1.8 | 2.0 | 5.8 | 8.5 | 4.2 |
| 164.0 to 166.6 | 0.2 | 2.2 | 2.6 | 7.2 | 11.2 | 5.3 |
| 166.6 to 169.2 | 0.1 | 1.6 | 1.8 | 5.3 | 7.3 | 3.7 |
| 169.2 to 171.8 | 0.1 | 1.3 | 1.4 | 5.1 | 6.0 | 3.2 |
| 171.8 to 174.4 | 0.1 | 1.4 | 1.6 | 4.6 | 6.4 | 3.2 |
| 174.4 to 177.0 | 0.0 | 0.6 | 0.8 | 2.1 | 2.9 | 1.5 |
| 177.0 to 179.6 | 0.0 | 0.2 | 0.2 | 0.5 | 0.7 | 0.4 |
| 179.6 to 182.2 | 0.0 | 0.0 | 0.0 | 0.1 | 0.0 | 0.0 |

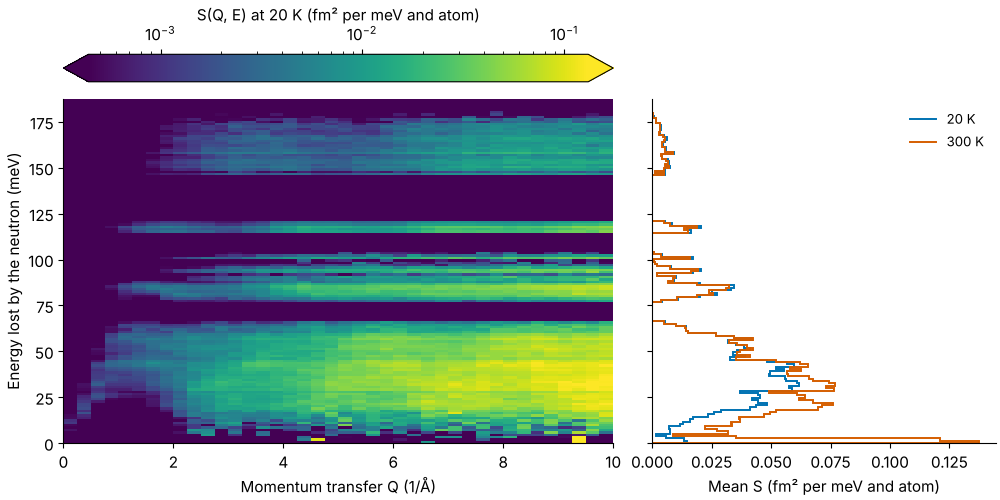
The coherent one-phonon scattering by a powder of F2 at 20 K (left, on a logarithmic scale), and its mean over Q from 2 to 10 1/Å at two temperatures (right). The speckle comes from sampling 100 vectors in each shell of Q.

These are the peaks of the mean spectrum at 20 K. A peak is a bin, 1.30 meV wide, that stands over three combined standard errors above the dip between it and any higher one. The search starts after the first bin that lies wholly above 0.1 THz, and at most the ten highest are listed.

| Energy (meV) | THz | S (fm² per meV and atom) | Standard error of S over ten batches of directions |
| --- | --- | --- | --- |
| 21.5 | 5.19 | 0.0485 | ±0.0012 |
| 31.9 | 7.71 | 0.0616 | ±0.0013 |
| 39.7 | 9.60 | 0.0556 | ±0.0008 |
| 42.3 | 10.23 | 0.0595 | ±0.0008 |
| 47.5 | 11.49 | 0.0389 | ±0.0008 |
| 51.4 | 12.43 | 0.0412 | ±0.0007 |
| 56.6 | 13.69 | 0.0422 | ±0.0008 |
| 85.2 | 20.61 | 0.0345 | ±0.0004 |
| 94.4 | 22.82 | 0.0206 | ±0.0006 |
| 117.8 | 28.48 | 0.0203 | ±0.0005 |

## Limits

The bars cover the sampling alone. Incoherent scattering, absorption, scattering by several phonons and the modes' widths are left out, as is which Q and E an instrument can reach. No separate long-range electric term is added to the phonons, so the splitting of longitudinal from transverse optical modes is missing at Γ and rough near it. Neutrons are strongly absorbed by natural B, and that absorption is left out.
